# Field gradients at the nuclei: Zr2Si3Se9O, polymorph S1

The nominal charges in Zr2Si3Se9O are Zr +4, Si +4, Se -2 and O -2.

A nucleus with a spin above 1/2 isn't spherical, so its energy depends on its direction in the gradient of the electric field at its site. That gradient is a traceless tensor, zero at a cubic site, and comes mostly from the atom's own p and d electrons close to the nucleus. It is therefore a sensitive mark of how a site is bonded. Its principal values are ordered so that |Vxx| ≤ |Vyy| ≤ |Vzz|, and it is described by Vzz and the asymmetry η = |Vxx − Vyy|/|Vzz|. The sign of Vzz means little where η is near 1.

VASP finds the tensor from the all-electron density that the PAW method rebuilds inside each atom. The structures are held as they were relaxed in r²SCAN+rVV10, and the dispersion term, which hardly touches the density, is left out here. Each run is made in r²SCAN and again in LAK, a meta-GGA of another design, and the difference is the error bar. Each functional has its own zero of total energy, so the two energies can't be compared. The bar shows how far a value hangs on the functional, and leaves out the error of the structure, vibrations and spin–orbit coupling. Like atoms' values are averaged. A gradient under 0.005×10²¹ V/m² is within the numerical noise, and gets no η or coupling.

The coupling C_Q = eQVzz/h sets the levels of H = h C_Q [3Iz² − I(I + 1) + η(Ix² − Iy²)]/(4I(2I − 1)), whose transitions in no magnetic field are the lines of quadrupole resonance. Nuclear constants, which are inputs: ¹⁷O, spin 5/2, Q = -25.6 mb; ⁹¹Zr, spin 5/2, Q = -176 mb. The usual NMR nuclei of Si, Se have no quadrupole moment, so their gradients split no NMR line.

Polymorph S1 has the space group Cm and 45 atoms in its cell.

For reference, SiSe2, ZrSe2 and SiO2 are relaxed in the same way and put through the same calculation. They made up the lowest mixture of competing phases at 0 K in the learned potential of the structure search. DFT may favour another mixture, so a sample that split could hold other phases, with other spectra.

## Zr2Si3Se9O, polymorph S1

Within 0.02 Å its space group is Cm, and its cell of 45 atoms has these vectors in Å, which fix x, y and z: a₁ = (0.0000, -3.5829, 0.0000); a₂ = (-15.0274, 1.7915, 0.0205); a₃ = (0.5117, 0.0000, -21.7237). Each atom's number in VASP's tables for this cell (a supercell has its own), its site and its fractional coordinates are:

```
  1 O1    0.29270 0.58541 0.02457
  2 O2    0.05490 0.10980 0.74618
  3 O3    0.46316 0.92632 0.38640
  4 Si1   0.23858 0.47716 0.02825
  5 Si2   0.10815 0.21631 0.76054
  6 Si3   0.54325 0.08650 0.21746
  7 Si4   0.00438 0.00877 0.77160
  8 Si5   0.48957 0.97914 0.45299
  9 Si6   0.77009 0.54017 0.77188
 10 Si7   0.41527 0.83054 0.34969
 11 Si8   0.34091 0.68183 0.06020
 12 Si9   0.68478 0.36955 0.47293
 13 Se1   0.21332 0.42664 0.12588
 14 Se2   0.64130 0.28259 0.71413
 15 Se3   0.12007 0.24013 0.86460
 16 Se4   0.23891 0.47783 0.82193
 17 Se5   0.58845 0.17690 0.13590
 18 Se6   0.47801 0.95602 0.16117
 19 Se7   0.09402 0.18803 0.00460
 20 Se8   0.49340 0.98681 0.00552
 21 Se9   0.70984 0.41968 0.97447
 22 Se10  0.00020 0.00040 0.87554
 23 Se11  0.03725 0.07449 0.46047
 24 Se12  0.44392 0.88784 0.53405
 25 Se13  0.17826 0.35652 0.53929
 26 Se14  0.84576 0.69153 0.77660
 27 Se15  0.76268 0.52535 0.66758
 28 Se16  0.89218 0.78436 0.63740
 29 Se17  0.31395 0.62789 0.55049
 30 Se18  0.46624 0.93247 0.73071
 31 Se19  0.35813 0.71626 0.41652
 32 Se20  0.88337 0.76674 0.03070
 33 Se21  0.33141 0.66281 0.16374
 34 Se22  0.05156 0.10312 0.28406
 35 Se23  0.74539 0.49078 0.41308
 36 Se24  0.63431 0.26862 0.39259
 37 Se25  0.27758 0.55515 0.28668
 38 Se26  0.68046 0.36092 0.25015
 39 Se27  0.90943 0.81887 0.28394
 40 Zr1   0.56393 0.12786 0.92328
 41 Zr2   0.02403 0.04805 0.08578
 42 Zr3   0.87313 0.74626 0.51241
 43 Zr4   0.33538 0.67076 0.67727
 44 Zr5   0.76495 0.52990 0.19755
 45 Zr6   0.19395 0.38789 0.33850
```

| Site | Atoms in the cell | Neighbours (within 1.2 times either atom's nearest, as they are or scaled by covalent radii, with no atom but hydrogen between; a cation among anions lists only those) |
| --- | --- | --- |
| O1 | 1 | 2 Si at 1.63–1.63 Å |
| O2 | 1 | 2 Si at 1.62–1.63 Å |
| O3 | 1 | 2 Si at 1.63 Å |
| Si1 | 1 | 1 O at 1.63 Å; 3 Se at 2.27–2.30 Å |
| Si2 | 1 | 1 O at 1.62 Å; 3 Se at 2.28–2.30 Å |
| Si3 | 1 | 4 Se at 2.26–2.31 Å |
| Si4 | 1 | 1 O at 1.63 Å; 3 Se at 2.27–2.29 Å |
| Si5 | 1 | 1 O at 1.63 Å; 3 Se at 2.26–2.30 Å |
| Si6 | 1 | 4 Se at 2.27–2.31 Å |
| Si7 | 1 | 1 O at 1.63 Å; 3 Se at 2.28–2.30 Å |
| Si8 | 1 | 1 O at 1.63 Å; 3 Se at 2.28–2.30 Å |
| Si9 | 1 | 4 Se at 2.26–2.31 Å |
| Se1 | 1 | 1 Si at 2.27 Å; 2 Zr at 2.81 Å |
| Se2 | 1 | 2 Si at 2.30 Å |
| Se3 | 1 | 1 Si at 2.28 Å; 2 Zr at 2.79 Å; 1 Se at 3.16 Å |
| Se4 | 1 | 2 Si at 2.31 Å |
| Se5 | 1 | 1 Si at 2.26 Å; 2 Zr at 2.84 Å |
| Se6 | 1 | 1 Si at 2.28 Å; 2 Zr at 2.81 Å |
| Se7 | 1 | 3 Zr at 2.66–2.78 Å; 1 Se at 3.16 Å |
| Se8 | 1 | 3 Zr at 2.65–2.81 Å |
| Se9 | 1 | 2 Si at 2.30 Å |
| Se10 | 1 | 1 Si at 2.27 Å; 2 Zr at 2.80 Å |
| Se11 | 1 | 2 Si at 2.30 Å |
| Se12 | 1 | 1 Si at 2.26 Å; 2 Zr at 2.81 Å |
| Se13 | 1 | 2 Si at 2.31 Å |
| Se14 | 1 | 1 Si at 2.27 Å; 2 Zr at 2.82 Å |
| Se15 | 1 | 1 Si at 2.27 Å; 2 Zr at 2.83 Å |
| Se16 | 1 | 3 Zr at 2.64–2.76 Å |
| Se17 | 1 | 3 Zr at 2.67–2.81 Å |
| Se18 | 1 | 2 Si at 2.29 Å |
| Se19 | 1 | 1 Si at 2.28 Å; 2 Zr at 2.78 Å |
| Se20 | 1 | 2 Si at 2.30 Å |
| Se21 | 1 | 1 Si at 2.28 Å; 2 Zr at 2.79 Å; 1 Se at 3.16 Å |
| Se22 | 1 | 2 Si at 2.31 Å |
| Se23 | 1 | 1 Si at 2.26 Å; 2 Zr at 2.85 Å |
| Se24 | 1 | 1 Si at 2.28 Å; 2 Zr at 2.81 Å |
| Se25 | 1 | 3 Zr at 2.66–2.78 Å; 1 Se at 3.16 Å |
| Se26 | 1 | 3 Zr at 2.65–2.81 Å |
| Se27 | 1 | 2 Si at 2.30 Å |
| Zr1 | 1 | 7 Se at 2.66–2.81 Å |
| Zr2 | 1 | 7 Se at 2.65–2.84 Å |
| Zr3 | 1 | 7 Se at 2.67–2.81 Å |
| Zr4 | 1 | 7 Se at 2.64–2.83 Å |
| Zr5 | 1 | 7 Se at 2.66–2.81 Å |
| Zr6 | 1 | 7 Se at 2.65–2.85 Å |

The main run is in r²SCAN, on a 7×2×1 mesh of k-points. Its settings, its last cycles and its gradients are:

```
ENCUT = 600
LASPH = True
EDIFF = 9e-06
ISMEAR = 0
SIGMA = 0.03
METAGGA = R2SCAN
LEFG = True

       N       E                     dE             d eps       ncg     rms          rms(c)
DAV:   8    -0.682088937810E+03    0.79371E-05   -0.22587E-04  4120   0.735E-02    0.176E-02
DAV:   9    -0.682088958527E+03   -0.20718E-04   -0.11945E-04  3848   0.292E-02    0.140E-02
DAV:  10    -0.682088963408E+03   -0.48811E-05   -0.18592E-05  2816   0.247E-02
   1 F= -.68208896E+03 E0= -.68208896E+03  d E =-.944298E-27

Electric field gradients (V/A^2)
---------------------------------------------------------------------
 ion       V_xx      V_yy      V_zz      V_xy      V_xz      V_yz
---------------------------------------------------------------------
   1      88.231   -47.648   -40.583    -0.001    28.298     0.000
   2      92.356   -47.613   -44.743    -0.002   -13.068    -0.000
   3      22.758   -49.081    26.324    -0.002    68.928    -0.000
   4      -8.198     7.897     0.301    -0.000     1.225     0.000
   5     -11.676     9.036     2.640    -0.000    -0.411    -0.000
   6      -0.340     5.859    -5.519    -0.000     5.756    -0.000
   7      -5.656     6.022    -0.366    -0.000     3.611     0.000
   8      -1.802     8.373    -6.571    -0.000    -2.282    -0.000
   9       1.033     4.679    -5.712     0.000     0.552    -0.000
  10      -6.024     7.989    -1.966    -0.000    -6.470     0.000
  11      -9.495     8.736     0.759    -0.000    -3.917     0.000
  12      -2.964     6.038    -3.074    -0.000     5.653    -0.000
  13    -128.551   -98.602   227.153    -0.000   -91.191    -0.000
  14    -170.137   283.524  -113.387     0.000  -218.694    -0.000
  15    -134.581   -98.485   233.066    -0.000   -19.385    -0.000
  16    -170.508   268.286   -97.778     0.000  -223.838     0.000
  17     -83.171   -87.964   171.135     0.000  -106.660     0.000
  18      23.188   -78.991    55.802     0.000   157.657     0.000
  19      -4.398   -32.126    36.524     0.000     7.076     0.000
  20      23.677   -29.908     6.231    -0.000    -9.048    -0.000
  21    -239.226   278.985   -39.760    -0.000   198.649    -0.000
  22    -146.003   -95.294   241.296     0.000    19.756    -0.000
  23      79.120   278.685  -357.805     0.000    28.047     0.000
  24      54.500   -91.792    37.292     0.000  -199.363     0.000
  25    -348.058   269.037    79.021    -0.000   -70.058     0.000
  26     174.967   -72.957  -102.009    -0.000   -58.825     0.000
  27    -110.321   -88.375   198.697    -0.000   -71.531    -0.000
  28      17.546   -26.756     9.209     0.000     0.734    -0.000
  29      19.845   -34.202    14.357    -0.000   -12.610     0.000
  30    -108.154   269.644  -161.490    -0.000   212.408    -0.000
  31      29.064  -100.029    70.965    -0.000  -180.998    -0.000
  32     -22.958   276.734  -253.775     0.000  -178.207    -0.000
  33     -93.508   -98.662   192.170     0.000  -109.525     0.000
  34    -337.821   262.593    75.228     0.000    74.908     0.000
  35      -6.340   -87.521    93.861     0.000  -161.894     0.000
  36     -66.223   -76.322   142.545     0.000   115.155     0.000
  37      -5.902   -35.669    41.571     0.000     0.602     0.000
  38      25.528   -35.291     9.763     0.000     0.347    -0.000
  39    -356.728   281.536    75.192     0.000    20.983    -0.000
  40      27.242   -44.653    17.411     0.001    -4.193    -0.000
  41      48.200   -44.703    -3.497     0.000     3.377    -0.000
  42      30.802   -41.103    10.301    -0.000     7.948    -0.000
  43      30.608   -47.817    17.209    -0.000    20.901    -0.000
  44      28.354   -44.226    15.872     0.001     0.148    -0.000
  45      41.866   -42.829     0.963     0.001    17.412    -0.000
```

For an error bar it is repeated in LAK, on a 7×2×1 mesh of k-points. Its settings, its last cycles and its gradients are:

```
ENCUT = 600
LASPH = True
EDIFF = 9e-06
ISMEAR = 0
SIGMA = 0.03
METAGGA = LAK
LEFG = True

       N       E                     dE             d eps       ncg     rms          rms(c)
DAV:  12     0.386401088496E+03   -0.43781E-04   -0.45072E-05  3560   0.227E-02    0.413E-03
DAV:  13     0.386401065008E+03   -0.23488E-04   -0.44788E-05  3384   0.211E-02    0.446E-03
DAV:  14     0.386401063266E+03   -0.17413E-05   -0.44608E-06  2360   0.109E-02
   1 F= 0.38640106E+03 E0= 0.38640106E+03  d E =-.166734E-11

Electric field gradients (V/A^2)
---------------------------------------------------------------------
 ion       V_xx      V_yy      V_zz      V_xy      V_xz      V_yz
---------------------------------------------------------------------
   1      89.576   -49.004   -40.572    -0.001    28.632     0.000
   2      93.867   -48.953   -44.914    -0.001   -13.103    -0.000
   3      23.500   -50.440    26.940    -0.002    69.653    -0.000
   4      -6.097     7.060    -0.964    -0.000     0.382     0.000
   5     -10.112     8.177     1.935    -0.000     0.940    -0.000
   6       0.438     5.436    -5.874    -0.000     5.877    -0.000
   7      -4.130     5.088    -0.958    -0.000     1.932     0.000
   8      -2.981     7.489    -4.508    -0.000    -1.074    -0.000
   9       1.548     4.076    -5.624     0.000     1.133    -0.000
  10      -4.106     7.139    -3.033     0.000    -5.423     0.000
  11      -8.840     7.808     1.032    -0.000    -2.111     0.000
  12      -2.192     5.511    -3.319     0.000     6.034    -0.000
  13    -130.587  -107.671   238.259    -0.000   -93.706    -0.000
  14    -176.556   294.071  -117.515     0.000  -220.760    -0.000
  15    -139.880  -106.654   246.534    -0.000   -22.388    -0.000
  16    -177.649   281.052  -103.404    -0.000  -226.541     0.000
  17     -78.090   -99.550   177.640     0.000  -114.309     0.000
  18      32.226   -89.967    57.742    -0.000   164.001     0.000
  19      -9.033   -30.429    39.462     0.000    11.744     0.000
  20      21.077   -29.388     8.311    -0.000    -4.849    -0.000
  21    -244.879   290.354   -45.475    -0.000   200.103    -0.000
  22    -146.767  -105.068   251.836     0.000    20.873    -0.000
  23      74.258   289.716  -363.974     0.000    32.462     0.000
  24      59.868  -101.038    41.171     0.000  -205.408     0.000
  25    -356.749   280.604    76.145    -0.000   -72.022     0.000
  26     185.324   -84.329  -100.995    -0.000   -56.930     0.000
  27    -110.959  -100.421   211.380    -0.000   -68.426    -0.000
  28      18.911   -25.757     6.846     0.000    -5.655    -0.000
  29      22.962   -32.210     9.249    -0.000   -17.382     0.000
  30    -113.432   280.250  -166.818    -0.000   208.943    -0.000
  31      28.894  -107.706    78.812    -0.000  -190.974    -0.000
  32     -29.352   286.567  -257.215     0.000  -178.530    -0.000
  33     -94.337  -107.382   201.719     0.000  -116.538     0.000
  34    -349.224   276.220    73.004     0.000    75.048     0.000
  35       1.410   -98.868    97.458     0.000  -168.941     0.000
  36     -62.603   -87.165   149.768    -0.000   120.549     0.000
  37     -12.263   -33.437    45.700     0.000     1.733     0.000
  38      20.507   -33.359    12.852    -0.000     1.029    -0.000
  39    -365.225   293.390    71.835     0.000    22.479    -0.000
  40      26.971   -47.244    20.273     0.001    -2.462     0.000
  41      49.245   -47.711    -1.534     0.000     4.863    -0.000
  42      34.243   -43.451     9.208    -0.000     6.472    -0.000
  43      33.882   -51.170    17.287    -0.001    20.670    -0.000
  44      27.806   -46.699    18.894     0.001     0.853     0.000
  45      42.668   -45.941     3.274     0.001    18.749    -0.000
```

At Zr2, atom 41 of the table, the tensor's principal values are -3.72, -44.70 and 48.42 V/Å². As 1 V/Å² is 10²⁰ V/m², Vzz = 4.842×10²¹ V/m², and η = |-0.372 − (-4.470)|/4.842 = 0.85. Its coupling is C_Q = eQVzz/h = 0.02418 × (-176) × (4.842) = -20.606 MHz.

| Site | Atoms | Vzz (10²¹ V/m²) | η |
| --- | --- | --- | --- |
| O1 | 1 | +9.417 ± 0.142 | 0.01 ± 0.01 |
| O2 | 1 | +9.359 ± 0.150 | 0.02 ± 0.01 |
| O3 | 1 | +9.349 ± 0.140 | 0.05 ± 0.01 |
| Si1 | 1 | -0.837 ± 0.131 | 0.89 ± 0.15 |
| Si2 | 1 | -1.169 ± 0.150 | 0.55 ± 0.06 |
| Si3 | 1 | -0.924 ± 0.015 | 0.27 ± 0.11 |
| Si4 | 1 | -0.749 ± 0.240 | 0.61 ± 0.37 |
| Si5 | 1 | +0.837 ± 0.088 | 0.79 ± 0.44 |
| Si6 | 1 | -0.576 ± 0.004 | 0.63 ± 0.22 |
| Si7 | 1 | -1.078 ± 0.176 | 0.48 ± 0.10 |
| Si8 | 1 | -1.082 ± 0.155 | 0.61 ± 0.07 |
| Si9 | 1 | -0.867 ± 0.014 | 0.39 ± 0.14 |
| Se1 | 1 | +24.917 ± 1.153 | 0.21 ± 0.03 |
| Se2 | 1 | -36.229 ± 0.747 | 0.57 ± 0.03 |
| Se3 | 1 | +23.409 ± 1.374 | 0.16 ± 0.02 |
| Se4 | 1 | -36.092 ± 0.917 | 0.49 ± 0.03 |
| Se5 | 1 | +20.995 ± 1.134 | 0.16 ± 0.06 |
| Se6 | 1 | +19.799 ± 1.149 | 0.20 ± 0.06 |
| Se7 | 1 | +3.771 ± 0.444 | 0.70 ± 0.26 |
| Se8 | 1 | -2.991 ± 0.052 | 0.84 ± 0.29 |
| Se9 | 1 | -36.177 ± 0.697 | 0.54 ± 0.03 |
| Se10 | 1 | +24.230 ± 1.062 | 0.21 ± 0.04 |
| Se11 | 1 | -35.960 ± 0.677 | 0.55 ± 0.03 |
| Se12 | 1 | +24.544 ± 1.070 | 0.25 ± 0.04 |
| Se13 | 1 | -35.926 ± 0.916 | 0.50 ± 0.03 |
| Se14 | 1 | +18.694 ± 0.929 | 0.22 ± 0.08 |
| Se15 | 1 | +21.445 ± 1.085 | 0.18 ± 0.07 |
| Se16 | 1 | -2.676 ± 0.100 | 0.32 ± 0.33 |
| Se17 | 1 | -3.420 ± 0.059 | 0.75 ± 0.10 |
| Se18 | 1 | -34.890 ± 0.187 | 0.55 ± 0.05 |
| Se19 | 1 | +23.222 ± 1.423 | 0.14 ± 0.01 |
| Se20 | 1 | -35.068 ± 0.439 | 0.58 ± 0.04 |
| Se21 | 1 | +22.933 ± 1.276 | 0.14 ± 0.03 |
| Se22 | 1 | -35.099 ± 1.118 | 0.50 ± 0.03 |
| Se23 | 1 | +21.323 ± 1.184 | 0.18 ± 0.06 |
| Se24 | 1 | +19.359 ± 1.064 | 0.21 ± 0.07 |
| Se25 | 1 | +4.158 ± 0.417 | 0.72 ± 0.25 |
| Se26 | 1 | -3.529 ± 0.193 | 0.45 ± 0.21 |
| Se27 | 1 | -35.774 ± 0.863 | 0.57 ± 0.03 |
| Zr1 | 1 | -4.465 ± 0.259 | 0.29 ± 0.11 |
| Zr2 | 1 | +4.842 ± 0.129 | 0.85 ± 0.07 |
| Zr3 | 1 | -4.110 ± 0.235 | 0.63 ± 0.02 |
| Zr4 | 1 | -4.782 ± 0.335 | 0.92 ± 0.05 |
| Zr5 | 1 | -4.423 ± 0.247 | 0.28 ± 0.09 |
| Zr6 | 1 | +4.827 ± 0.189 | 0.77 ± 0.06 |

| Site | Nucleus | C_Q (MHz) | Lines with no applied or hyperfine field (MHz) |
| --- | --- | --- | --- |
| O1 | ¹⁷O | -5.83 ± 0.09 | 0.87, 1.75 |
| O2 | ¹⁷O | -5.79 ± 0.09 | 0.87, 1.74 |
| O3 | ¹⁷O | -5.79 ± 0.09 | 0.87, 1.74 |
| Zr1 | ⁹¹Zr | +19.00 ± 1.10 | 3.10, 5.61 |
| Zr2 | ⁹¹Zr | -20.61 ± 0.55 | 4.91, 5.59 |
| Zr3 | ⁹¹Zr | +17.49 ± 1.00 | 3.58, 4.92 |
| Zr4 | ⁹¹Zr | +20.35 ± 1.43 | 5.10, 5.45 |
| Zr5 | ⁹¹Zr | +18.82 ± 1.05 | 3.06, 5.56 |
| Zr6 | ⁹¹Zr | -20.54 ± 0.80 | 4.66, 5.64 |

## SiSe2, a competing phase

Within 0.02 Å its space group is P21/c, and its cell of 12 atoms has these vectors in Å, which fix x, y and z: a₁ = (-1.4477, 0.0000, 5.9823); a₂ = (6.4617, 0.0000, 0.0512); a₃ = (0.0000, 8.2632, 0.0000). Each atom's number in VASP's tables for this cell (a supercell has its own), its site and its fractional coordinates are:

```
  1 Si1   0.61836 0.12288 0.36507
  2 Si1   0.88164 0.87712 0.86507
  3 Si1   0.38164 0.87712 0.63493
  4 Si1   0.11836 0.12288 0.13493
  5 Se1   0.51131 0.23611 0.60878
  6 Se1   0.98869 0.76390 0.10878
  7 Se1   0.48869 0.76390 0.39122
  8 Se1   0.01131 0.23611 0.89122
  9 Se2   0.49580 0.25612 0.13621
 10 Se2   0.00420 0.74388 0.63621
 11 Se2   0.50420 0.74388 0.86379
 12 Se2   0.99580 0.25612 0.36379
```

| Site | Atoms in the cell | Neighbours (within 1.2 times either atom's nearest, as they are or scaled by covalent radii, with no atom but hydrogen between; a cation among anions lists only those) |
| --- | --- | --- |
| Si1 | 4 | 4 Se at 2.28–2.29 Å |
| Se1 | 4 | 2 Si at 2.29 Å |
| Se2 | 4 | 2 Si at 2.28–2.29 Å |

The main run is in r²SCAN, on a 4×4×3 mesh of k-points. Its settings, its last cycles and its gradients are:

```
ENCUT = 600
LASPH = True
EDIFF = 2.4e-06
ISMEAR = 0
SIGMA = 0.03
METAGGA = R2SCAN
LEFG = True

       N       E                     dE             d eps       ncg     rms          rms(c)
DAV:   6    -0.155810826192E+03   -0.26477E-04   -0.20022E-04  2276   0.575E-02    0.284E-02
DAV:   7    -0.155810819969E+03    0.62230E-05   -0.90836E-06  2056   0.132E-02    0.175E-02
DAV:   8    -0.155810819023E+03    0.94602E-06   -0.49107E-06  1332   0.847E-03
   1 F= -.15581082E+03 E0= -.15581082E+03  d E =-.832763E-15

Electric field gradients (V/A^2)
---------------------------------------------------------------------
 ion       V_xx      V_yy      V_zz      V_xy      V_xz      V_yz
---------------------------------------------------------------------
   1       1.690    -3.043     1.352     2.045    -4.209    -1.481
   2       1.690    -3.043     1.352    -2.045    -4.209     1.481
   3       1.690    -3.043     1.352     2.045    -4.209    -1.481
   4       1.690    -3.043     1.352    -2.045    -4.209     1.481
   5      76.164   114.103  -190.267    -3.024   139.102  -190.846
   6      76.164   114.103  -190.267     3.024   139.102   190.846
   7      76.164   114.103  -190.267    -3.024   139.102  -190.846
   8      76.164   114.103  -190.267     3.024   139.102   190.846
   9    -211.582    14.981   196.601  -197.727    14.784   106.051
  10    -211.582    14.981   196.601   197.727    14.784  -106.051
  11    -211.582    14.981   196.601  -197.727    14.784   106.051
  12    -211.582    14.981   196.601   197.727    14.784  -106.051
```

For an error bar it is repeated in LAK, on a 4×4×3 mesh of k-points. Its settings, its last cycles and its gradients are:

```
ENCUT = 600
LASPH = True
EDIFF = 2.4e-06
ISMEAR = 0
SIGMA = 0.03
METAGGA = LAK
LEFG = True

       N       E                     dE             d eps       ncg     rms          rms(c)
DAV:   6     0.969141541359E+02   -0.48422E-04   -0.23170E-04  2064   0.717E-02    0.245E-02
DAV:   7     0.969141156439E+02   -0.38492E-04   -0.88246E-05  1936   0.560E-02    0.610E-03
DAV:   8     0.969141172418E+02    0.15979E-05   -0.36456E-06  1576   0.938E-03
   1 F= 0.96914117E+02 E0= 0.96914117E+02  d E =-.421877E-14

Electric field gradients (V/A^2)
---------------------------------------------------------------------
 ion       V_xx      V_yy      V_zz      V_xy      V_xz      V_yz
---------------------------------------------------------------------
   1       2.279    -3.304     1.025     2.245    -4.455    -1.532
   2       2.279    -3.304     1.025    -2.245    -4.455     1.532
   3       2.279    -3.304     1.025     2.245    -4.455    -1.532
   4       2.279    -3.304     1.025    -2.245    -4.455     1.532
   5      80.802   120.175  -200.976    -1.860   145.925  -200.073
   6      80.802   120.175  -200.976     1.860   145.925   200.073
   7      80.802   120.175  -200.976    -1.860   145.925  -200.073
   8      80.802   120.175  -200.976     1.860   145.925   200.073
   9    -219.446    14.695   204.751  -204.071    13.946   114.918
  10    -219.446    14.695   204.751   204.071    13.946  -114.918
  11    -219.446    14.695   204.751  -204.071    13.946   114.918
  12    -219.446    14.695   204.751   204.071    13.946  -114.918
```

At Se2, atom 9 of the table, the tensor's principal values are 75.61, 259.00 and -334.61 V/Å². As 1 V/Å² is 10²⁰ V/m², Vzz = -33.461×10²¹ V/m², and η = |7.561 − (25.900)|/33.461 = 0.55.

| Site | Atoms | Vzz (10²¹ V/m²) | η |
| --- | --- | --- | --- |
| Si1 | 4 | +0.640 ± 0.047 | 0.19 ± <0.01 |
| Se1 | 4 | -32.159 ± 1.689 | 0.47 ± 0.01 |
| Se2 | 4 | -33.461 ± 1.212 | 0.55 ± 0.03 |

## ZrSe2, a competing phase

Within 0.02 Å its space group is P-3m1, and its cell of 3 atoms has these vectors in Å, which fix x, y and z: a₁ = (3.8029, 0.0000, 0.0000); a₂ = (-1.9014, 3.2934, 0.0000); a₃ = (0.0000, 0.0000, 6.1646). Each atom's number in VASP's tables for this cell (a supercell has its own), its site and its fractional coordinates are:

```
  1 Se1   0.33333 0.66667 0.24678
  2 Se1   0.66667 0.33333 0.75322
  3 Zr1   0.00000 0.00000 0.50000
```

| Site | Atoms in the cell | Neighbours (within 1.2 times either atom's nearest, as they are or scaled by covalent radii, with no atom but hydrogen between; a cation among anions lists only those) |
| --- | --- | --- |
| Se1 | 2 | 3 Zr at 2.69 Å |
| Zr1 | 1 | 6 Se at 2.69 Å |

The main run is in r²SCAN, on a 7×7×4 mesh of k-points. Its settings, its last cycles and its gradients are:

```
ENCUT = 600
LASPH = True
EDIFF = 6e-07
ISMEAR = 0
SIGMA = 0.03
METAGGA = R2SCAN
LEFG = True

       N       E                     dE             d eps       ncg     rms          rms(c)
DAV:   8    -0.579116859169E+02   -0.93349E-06   -0.66719E-07  1432   0.603E-03    0.875E-04
DAV:   9    -0.579116867593E+02   -0.84235E-06   -0.54394E-08  1192   0.199E-03    0.181E-04
DAV:  10    -0.579116866719E+02    0.87360E-07   -0.12251E-08  1088   0.110E-03
   1 F= -.57911687E+02 E0= -.57911687E+02  d E =-.338474E-18

Electric field gradients (V/A^2)
---------------------------------------------------------------------
 ion       V_xx      V_yy      V_zz      V_xy      V_xz      V_yz
---------------------------------------------------------------------
   1      -0.022    -0.022     0.043    -0.000    -0.000    -0.000
   2      -0.022    -0.022     0.043    -0.000    -0.000    -0.000
   3       9.706     9.709   -19.415     0.002     0.000     0.000
```

For an error bar it is repeated in LAK, on a 7×7×4 mesh of k-points. Its settings, its last cycles and its gradients are:

```
ENCUT = 600
LASPH = True
EDIFF = 6e-07
ISMEAR = 0
SIGMA = 0.03
METAGGA = LAK
LEFG = True

       N       E                     dE             d eps       ncg     rms          rms(c)
DAV:   8     0.393470818645E+02   -0.13784E-04   -0.92702E-06  1744   0.199E-02    0.133E-03
DAV:   9     0.393470825936E+02    0.72916E-06   -0.30882E-07  1248   0.454E-03    0.473E-04
DAV:  10     0.393470820447E+02   -0.54896E-06   -0.92306E-08  1152   0.288E-03
   1 F= 0.39347082E+02 E0= 0.39347082E+02  d E =-.127260E-22

Electric field gradients (V/A^2)
---------------------------------------------------------------------
 ion       V_xx      V_yy      V_zz      V_xy      V_xz      V_yz
---------------------------------------------------------------------
   1      -1.911    -1.911     3.822    -0.000    -0.000     0.000
   2      -1.911    -1.911     3.822    -0.000    -0.000     0.000
   3       8.152     8.154   -16.306     0.002     0.000     0.000
```

At Zr1, atom 3 of the table, the tensor's principal values are 9.71, 9.71 and -19.41 V/Å². As 1 V/Å² is 10²⁰ V/m², Vzz = -1.942×10²¹ V/m², and η = |0.971 − (0.971)|/1.942 = 0.00. Its coupling is C_Q = eQVzz/h = 0.02418 × (-176) × (-1.942) = 8.262 MHz.

| Site | Atoms | Vzz (10²¹ V/m²) | η |
| --- | --- | --- | --- |
| Se1 | 2 | +0.004 ± 0.378 | none |
| Zr1 | 1 | -1.942 ± 0.311 | 0.00 ± <0.01 |

| Site | Nucleus | C_Q (MHz) | Lines with no applied or hyperfine field (MHz) |
| --- | --- | --- | --- |
| Zr1 | ⁹¹Zr | +8.26 ± 1.32 | 1.24, 2.48 |

## SiO2, a competing phase

Within 0.02 Å its space group is P3221, and its cell of 9 atoms has these vectors in Å, which fix x, y and z: a₁ = (4.8644, 0.0000, 0.0000); a₂ = (-2.4322, 4.2127, 0.0000); a₃ = (0.0000, 0.0000, 5.3741). Each atom's number in VASP's tables for this cell (a supercell has its own), its site and its fractional coordinates are:

```
  1 O1    0.41018 0.13230 0.88928
  2 O1    0.72212 0.58982 0.22262
  3 O1    0.86770 0.27788 0.55595
  4 O1    0.13230 0.41018 0.11072
  5 O1    0.27788 0.86770 0.44405
  6 O1    0.58982 0.72212 0.77738
  7 Si1   0.53634 0.00000 0.66667
  8 Si1   0.00000 0.53634 0.33333
  9 Si1   0.46366 0.46366 0.00000
```

| Site | Atoms in the cell | Neighbours (within 1.2 times either atom's nearest, as they are or scaled by covalent radii, with no atom but hydrogen between; a cation among anions lists only those) |
| --- | --- | --- |
| O1 | 6 | 2 Si at 1.61–1.62 Å |
| Si1 | 3 | 4 O at 1.61–1.62 Å |

The main run is in r²SCAN, on a 6×6×4 mesh of k-points. Its settings, its last cycles and its gradients are:

```
ENCUT = 600
LASPH = True
EDIFF = 1.8e-06
ISMEAR = 0
SIGMA = 0.03
METAGGA = R2SCAN
LEFG = True

       N       E                     dE             d eps       ncg     rms          rms(c)
DAV:   6    -0.895703236909E+02   -0.99950E-05   -0.15527E-05  2304   0.343E-02    0.174E-02
DAV:   7    -0.895703270965E+02   -0.34056E-05   -0.17612E-06  1728   0.172E-02    0.278E-03
DAV:   8    -0.895703278049E+02   -0.70842E-06   -0.12293E-06  1488   0.110E-02
   1 F= -.89570328E+02 E0= -.89570328E+02  d E =-.149703E-20

Electric field gradients (V/A^2)
---------------------------------------------------------------------
 ion       V_xx      V_yy      V_zz      V_xy      V_xz      V_yz
---------------------------------------------------------------------
   1     -18.630    17.181     1.449   -38.903   -46.583    47.234
   2      41.919   -43.367     1.448     3.932    64.197    16.721
   3     -25.453    24.002     1.451    34.951   -17.618   -63.961
   4      41.919   -43.368     1.449    -3.945   -64.199    16.721
   5     -18.630    17.180     1.451    38.890    46.581    47.234
   6     -25.451    24.002     1.448   -34.964    17.615   -63.961
   7       7.133    -5.109    -2.024     0.000    -0.000     2.542
   8      -2.048     4.071    -2.023    -5.300    -2.202    -1.271
   9      -2.048     4.071    -2.023     5.301     2.201    -1.271
```

For an error bar it is repeated in LAK, on a 6×6×4 mesh of k-points. Its settings, its last cycles and its gradients are:

```
ENCUT = 600
LASPH = True
EDIFF = 1.8e-06
ISMEAR = 0
SIGMA = 0.03
METAGGA = LAK
LEFG = True

       N       E                     dE             d eps       ncg     rms          rms(c)
DAV:   6    -0.686809824848E+02   -0.33417E-04   -0.10304E-04  2856   0.964E-02    0.260E-02
DAV:   7    -0.686809962559E+02   -0.13771E-04   -0.38054E-05  2752   0.730E-02    0.651E-03
DAV:   8    -0.686809951935E+02    0.10624E-05   -0.22441E-06  1712   0.145E-02
   1 F= -.68680995E+02 E0= -.68680995E+02  d E =-.585121E-17

Electric field gradients (V/A^2)
---------------------------------------------------------------------
 ion       V_xx      V_yy      V_zz      V_xy      V_xz      V_yz
---------------------------------------------------------------------
   1     -18.728    17.309     1.418   -39.140   -47.029    47.510
   2      42.196   -43.614     1.418     3.955    64.659    16.969
   3     -25.589    24.168     1.421    35.169   -17.634   -64.485
   4      42.196   -43.614     1.419    -3.966   -64.661    16.969
   5     -18.728    17.308     1.420    39.130    47.027    47.511
   6     -25.587    24.168     1.419   -35.179    17.632   -64.485
   7       7.703    -5.557    -2.146     0.000    -0.000     2.624
   8      -2.242     4.387    -2.146    -5.741    -2.273    -1.312
   9      -2.242     4.387    -2.146     5.742     2.273    -1.312
```

At O1, atom 1 of the table, the tensor's principal values are -34.03, -56.25 and 90.28 V/Å². As 1 V/Å² is 10²⁰ V/m², Vzz = 9.028×10²¹ V/m², and η = |-3.403 − (-5.625)|/9.028 = 0.25. Its coupling is C_Q = eQVzz/h = 0.02418 × (-25.6) × (9.028) = -5.588 MHz.

| Site | Atoms | Vzz (10²¹ V/m²) | η |
| --- | --- | --- | --- |
| O1 | 6 | +9.028 ± 0.063 | 0.25 ± <0.01 |
| Si1 | 3 | +0.713 ± 0.057 | 0.83 ± 0.02 |

| Site | Nucleus | C_Q (MHz) | Lines with no applied or hyperfine field (MHz) |
| --- | --- | --- | --- |
| O1 | ¹⁷O | -5.59 ± 0.04 | 0.89, 1.66 |

## Pictures

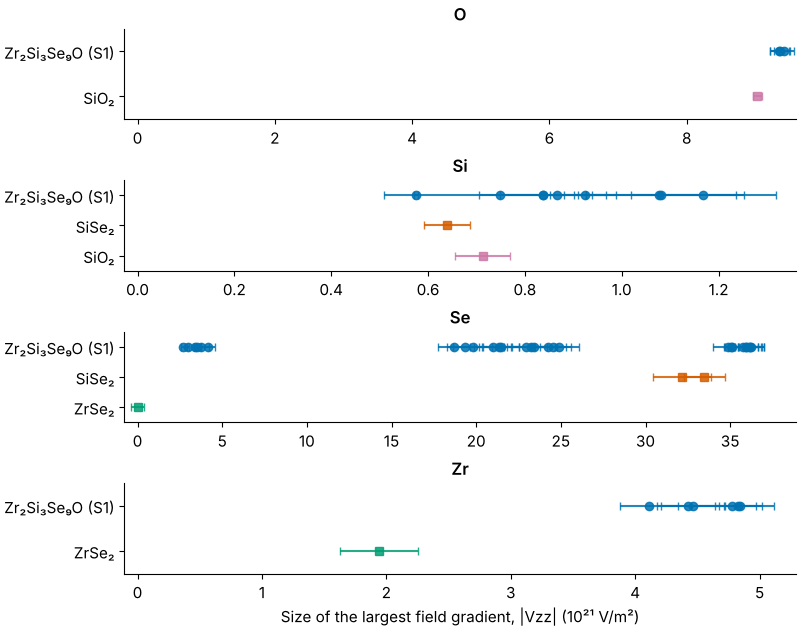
The size of the largest principal field gradient, |Vzz|, at each site of Zr2Si3Se9O (S1), as circles, and of its competing phases, as squares, in VASP's r²SCAN. A bar is the change to LAK. Each element has its own scale.

## Wall times

Each is the whole time from the start to the converged result. Like runs can differ several times over from one machine to another.

```
VASP, r²SCAN, field gradients, Zr2Si3Se9O (S1), 45 atoms, 600 eV, 7×2×1 k-points: 15.0 min on 16 virtual CPU cores (Intel(R) Xeon(R) Processor @ 2.80GHz)
VASP, LAK, field gradients, Zr2Si3Se9O (S1), 45 atoms, 600 eV, 7×2×1 k-points: 16.4 min on 16 virtual CPU cores (AMD EPYC)
VASP, r²SCAN, field gradients, SiSe2, 12 atoms, 600 eV, 4×4×3 k-points: 1.1 min on 16 virtual CPU cores (AMD EPYC)
VASP, LAK, field gradients, SiSe2, 12 atoms, 600 eV, 4×4×3 k-points: 0.93 min on 16 virtual CPU cores (Intel(R) Xeon(R) Processor)
VASP, r²SCAN, field gradients, ZrSe2, 3 atoms, 600 eV, 7×7×4 k-points: 0.37 min on 16 virtual CPU cores (AMD EPYC)
VASP, LAK, field gradients, ZrSe2, 3 atoms, 600 eV, 7×7×4 k-points: 0.47 min on 16 virtual CPU cores (AMD EPYC)
VASP, r²SCAN, field gradients, SiO2, 9 atoms, 600 eV, 6×6×4 k-points: 0.40 min on 16 virtual CPU cores (AMD EPYC)
VASP, LAK, field gradients, SiO2, 9 atoms, 600 eV, 6×6×4 k-points: 0.50 min on 16 virtual CPU cores (Intel(R) Xeon(R) Processor)
```

Further known sources of error: the PAW files or their frozen cores.
